# Thermoelectric transport: In3Ag3N4O16, polymorph S4

The bands are VASP's, in r²SCAN, with a Hubbard U where the polymorph has one.

The nominal charges in In3Ag3N4O16 are In +3, Ag +1, N +5 and O -2.

## Thermoelectric transport in In3Ag3N4O16 (S4)

The values are those of state S4, which stands for the polymorph. The bands, and any rates of scattering, are those of the calculation of the carriers.

### From the bands alone

The Seebeck coefficient S is the mean entropy that a carrier takes with it, over its charge. It depends on how the time between collisions changes with energy, and not on its size, so with few carriers, all of one kind, the bands nearly settle it. Rigid bands are filled to each doping. Two simple models show how much it hangs on the scattering: one time for all carriers, and a rate in proportion to the density of states, as sound waves give. σ/τ is the conductivity for each second of that one time. A mean S is tr(σS)/tr σ, in which each direction counts by its conductivity, so off-diagonal terms can put it outside the three entries shown. The second model's rate can turn the sign of S, which is that model's doing and no prediction. Where heat excites about as many carriers as the doping gives, electrons and holes cancel in S, which then hangs on the gap and on the ratio of their times.

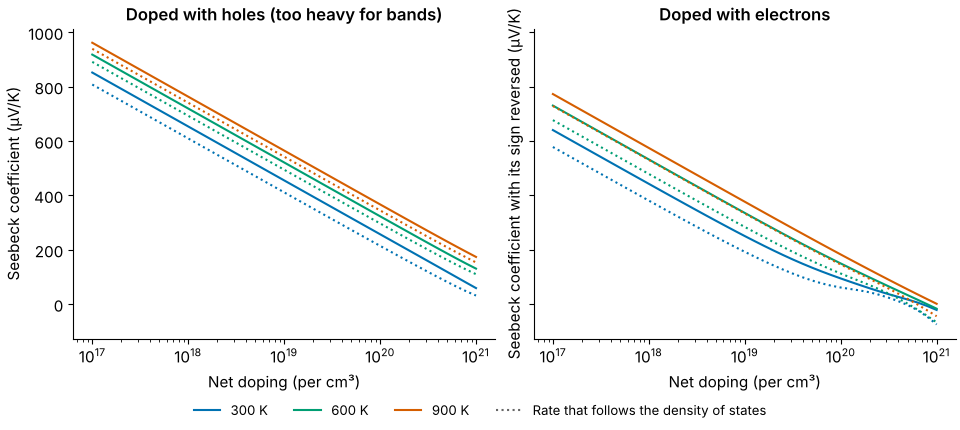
The Seebeck coefficient of In3Ag3N4O16 (S4) from its bands alone, for grains side by side. Solid lines give every carrier the same time between collisions, and dotted ones a rate of scattering in proportion to the density of states. Where the carriers are too heavy for bands, the values are only formal.

With holes, which are too heavy for band transport, so that these are formal values, BoltzTraP2's sums give the following, with S in μV/K:

| T (K) | Net doping per cm³ | Fermi level into the band (eV) | S xx | S yy | S zz | Mean S | Mean S in the second model | σ/τ (S/(m s)) |
| --- | --- | --- | --- | --- | --- | --- | --- | --- |
| 300 | 10¹⁷ | −0.213 | +858 | +839 | +865 | +852 | +808 | 2.54×10¹⁴ |
| 300 | 3×10¹⁷ | −0.185 | +764 | +745 | +770 | +758 | +713 | 7.62×10¹⁴ |
| 300 | 10¹⁸ | −0.154 | +660 | +641 | +666 | +654 | +610 | 2.54×10¹⁵ |
| 300 | 3×10¹⁸ | −0.125 | +565 | +546 | +571 | +559 | +515 | 7.61×10¹⁵ |
| 300 | 10¹⁹ | −0.094 | +462 | +442 | +468 | +456 | +412 | 2.53×10¹⁶ |
| 300 | 3×10¹⁹ | −0.065 | +367 | +347 | +373 | +361 | +317 | 7.47×10¹⁶ |
| 300 | 10²⁰ | −0.033 | +263 | +243 | +270 | +257 | +215 | 2.38×10¹⁷ |
| 300 | 3×10²⁰ | −0.001 | +169 | +147 | +177 | +163 | +123 | 6.28×10¹⁷ |
| 300 | 10²¹ | +0.042 | +62 | +32 | +80 | +59 | +32 | 1.36×10¹⁸ |
| 600 | 10¹⁷ | −0.481 | +925 | +891 | +933 | +918 | +892 | 1.23×10¹⁴ |
| 600 | 3×10¹⁷ | −0.424 | +830 | +796 | +838 | +824 | +797 | 3.70×10¹⁴ |
| 600 | 10¹⁸ | −0.362 | +726 | +692 | +734 | +720 | +693 | 1.23×10¹⁵ |
| 600 | 3×10¹⁸ | −0.305 | +632 | +598 | +639 | +625 | +598 | 3.69×10¹⁵ |
| 600 | 10¹⁹ | −0.242 | +528 | +494 | +536 | +522 | +495 | 1.23×10¹⁶ |
| 600 | 3×10¹⁹ | −0.185 | +433 | +399 | +441 | +427 | +400 | 3.66×10¹⁶ |
| 600 | 10²⁰ | −0.122 | +330 | +295 | +338 | +323 | +297 | 1.19×10¹⁷ |
| 600 | 3×10²⁰ | −0.062 | +236 | +199 | +244 | +230 | +205 | 3.34×10¹⁷ |
| 600 | 10²¹ | +0.013 | +139 | +91 | +144 | +131 | +110 | 8.95×10¹⁷ |
| 900 | 10¹⁷ | −0.761 | +982 | +932 | +967 | +962 | +940 | 8.43×10¹³ |
| 900 | 3×10¹⁷ | −0.676 | +887 | +837 | +872 | +867 | +845 | 2.53×10¹⁴ |
| 900 | 10¹⁸ | −0.583 | +784 | +733 | +769 | +764 | +741 | 8.43×10¹⁴ |
| 900 | 3×10¹⁸ | −0.498 | +689 | +639 | +674 | +669 | +647 | 2.53×10¹⁵ |
| 900 | 10¹⁹ | −0.404 | +585 | +535 | +570 | +565 | +543 | 8.41×10¹⁵ |
| 900 | 3×10¹⁹ | −0.318 | +491 | +440 | +476 | +471 | +448 | 2.51×10¹⁶ |
| 900 | 10²⁰ | −0.224 | +388 | +336 | +372 | +367 | +345 | 8.26×10¹⁶ |
| 900 | 3×10²⁰ | −0.135 | +295 | +242 | +277 | +273 | +252 | 2.38×10¹⁷ |
| 900 | 10²¹ | −0.030 | +200 | +140 | +175 | +174 | +154 | 6.96×10¹⁷ |

With four different tenths of the k-points left out of the fit, the mean S at 300 K and 10¹⁹ holes per cm³ is +455.4, +455.4, +455.1 and +455.3.

With electrons, BoltzTraP2's sums give the following, with S in μV/K:

| T (K) | Net doping per cm³ | Fermi level into the band (eV) | S xx | S yy | S zz | Mean S | Mean S in the second model | σ/τ (S/(m s)) |
| --- | --- | --- | --- | --- | --- | --- | --- | --- |
| 300 | 10¹⁷ | −0.127 | −644 | −644 | −612 | −641 | −578 | 4.64×10¹⁵ |
| 300 | 3×10¹⁷ | −0.098 | −550 | −550 | −517 | −546 | −484 | 1.39×10¹⁶ |
| 300 | 10¹⁸ | −0.067 | −446 | −447 | −414 | −443 | −381 | 4.63×10¹⁶ |
| 300 | 3×10¹⁸ | −0.037 | −353 | −354 | −320 | −350 | −289 | 1.38×10¹⁷ |
| 300 | 10¹⁹ | −0.002 | −254 | −255 | −219 | −251 | −193 | 4.57×10¹⁷ |
| 300 | 3×10¹⁹ | +0.038 | −172 | −172 | −132 | −168 | −116 | 1.34×10¹⁸ |
| 300 | 10²⁰ | +0.102 | −98 | −99 | −47 | −95 | −61 | 4.14×10¹⁸ |
| 300 | 3×10²⁰ | +0.209 | −39 | −41 | −11 | −39 | −26 | 1.07×10¹⁹ |
| 300 | 10²¹ | +0.416 | +28 | +28 | −9 | +21 | +75 | 1.51×10¹⁹ |
| 600 | 10¹⁷ | −0.313 | −734 | −736 | −682 | −731 | −677 | 4.12×10¹⁵ |
| 600 | 3×10¹⁷ | −0.257 | −639 | −641 | −587 | −636 | −583 | 1.23×10¹⁶ |
| 600 | 10¹⁸ | −0.194 | −536 | −537 | −483 | −532 | −479 | 4.11×10¹⁶ |
| 600 | 3×10¹⁸ | −0.136 | −442 | −443 | −389 | −438 | −385 | 1.23×10¹⁷ |
| 600 | 10¹⁹ | −0.072 | −339 | −340 | −286 | −336 | −284 | 4.08×10¹⁷ |
| 600 | 3×10¹⁹ | −0.007 | −247 | −249 | −194 | −244 | −197 | 1.20×10¹⁸ |
| 600 | 10²⁰ | +0.079 | −152 | −154 | −99 | −150 | −113 | 3.78×10¹⁸ |
| 600 | 3×10²⁰ | +0.197 | −68 | −71 | −37 | −69 | −43 | 9.58×10¹⁸ |
| 600 | 10²¹ | +0.385 | +24 | +20 | −9 | +17 | +67 | 1.40×10¹⁹ |
| 900 | 10¹⁷ | −0.525 | −774 | −777 | −728 | −773 | −729 | 3.47×10¹⁵ |
| 900 | 3×10¹⁷ | −0.440 | −680 | −682 | −633 | −678 | −634 | 1.04×10¹⁶ |
| 900 | 10¹⁸ | −0.346 | −576 | −578 | −529 | −575 | −531 | 3.47×10¹⁶ |
| 900 | 3×10¹⁸ | −0.260 | −481 | −484 | −435 | −480 | −436 | 1.04×10¹⁷ |
| 900 | 10¹⁹ | −0.165 | −378 | −381 | −332 | −377 | −334 | 3.44×10¹⁷ |
| 900 | 3×10¹⁹ | −0.075 | −284 | −287 | −239 | −283 | −242 | 1.01×10¹⁸ |
| 900 | 10²⁰ | +0.037 | −183 | −186 | −141 | −183 | −146 | 3.17×10¹⁸ |
| 900 | 3×10²⁰ | +0.166 | −92 | −96 | −68 | −94 | −62 | 7.83×10¹⁸ |
| 900 | 10²¹ | +0.350 | +6 | −1 | −20 | −1 | +44 | 1.24×10¹⁹ |

With four different tenths of the k-points left out of the fit, the mean S at 300 K and 10¹⁹ electrons per cm³ is −250.7, −250.9, −250.7 and −250.7.

### Limits

The error bar on a Seebeck coefficient from the bands alone is its largest change when a tenth of the k-points is left out of the fit. That covers the sampling alone, and not the functional or the model. Spin–orbit coupling is left out of S4, though heavy elements make up much of a band edge in the run that relaxed the cell, so that side's mass is uncertain. No power factor is given for holes. The holes' conductivity mass is over 3 electron masses, so they would go only about an atomic spacing between collisions, and band transport doesn't describe them. No power factor is given for electrons. It would need the static permittivity and the elastic constants of this cell from DFT. The holes are so heavy that they may hop, and the Seebeck coefficient of a band then doesn't apply. The bands are taken as rigid, and as they are at 0 K. Whether the crystal can be doped so far, or survives these temperatures, isn't decided here.
